# Photoelasticity: Y3Ga5B8O24, polymorph F1

The nominal charges in Y3Ga5B8O24 are Y +3, Ga +3, B +3 and O -2.

The state of this polymorph that was run is F1-1.

The modes are from r²SCAN+rVV10, and the response to a field from r²SCAN, in our DFT code.

A strain changes the refractive indices. The photoelastic tensor p is the slope of the inverse of ε∞ against the strain.

The relaxed cell was strained in each of the six ways, in both senses, with the atoms held at their fractional places. The stress in GPa, positive in tension, and the forces in eV/Å are from r²SCAN+rVV10 on a mesh of 6×4×3 k-points. ε∞ is from r²SCAN on a mesh of 4×3×2. Shears are engineering strains, and tensors are listed as xx, yy, zz, yz, xz and xy. Our DFT code returned:

```
strain xx +1%
stress 5.1683 1.7224 0.8619 0.1882 0.1850 0.0011
ε∞ 3.498403 3.491941 3.168621 0.000254 -0.003409 0.000090
B1 -0.16436 -0.05053 0.01084
B2 -0.21429 -0.02592 0.00711
B3 0.21429 0.02592 -0.00711
B4 0.16436 0.05053 -0.01084
B5 -0.18269 -0.05693 0.02624
B6 -0.13014 -0.01034 0.01051
B7 0.13014 0.01034 -0.01051
B8 0.18269 0.05693 -0.02624
O1 -0.08595 -0.06193 -0.00644
O2 -0.07088 -0.07112 0.01077
O3 0.39805 0.01286 0.00692
O4 0.41861 0.02235 0.02051
O5 -0.12146 0.10142 -0.00696
O6 -0.09218 0.08200 0.01015
O7 -0.41861 -0.02235 -0.02051
O8 -0.39805 -0.01286 -0.00692
O9 0.14471 -0.08815 0.00083
O10 0.11127 -0.09630 0.00524
O11 0.07088 0.07112 -0.01077
O12 0.08595 0.06193 0.00644
O13 -0.06988 -0.06221 0.00507
O14 -0.13353 -0.07376 -0.02480
O15 0.41403 0.03098 -0.02112
O16 0.35249 0.00326 -0.02510
O17 -0.11127 0.09630 -0.00524
O18 -0.14471 0.08815 -0.00083
O19 -0.35249 -0.00326 0.02510
O20 -0.41403 -0.03098 0.02112
O21 0.09218 -0.08200 -0.01015
O22 0.12146 -0.10142 0.00696
O23 0.13353 0.07376 0.02480
O24 0.06988 0.06221 -0.00507
Ga1 -0.03234 -0.00182 0.01621
Ga2 -0.01569 -0.01129 -0.00780
Ga3 0.01569 0.01129 0.00780
Ga4 0.03234 0.00182 -0.01621
Ga5 0.00000 0.00000 0.00000
Y1 0.00000 0.00000 0.00000
Y2 0.00000 0.00000 0.00000
Y3 0.00000 0.00000 0.00000

strain xx -1%
stress -5.5227 -1.8457 -0.9387 -0.2113 -0.1911 -0.0072
ε∞ 3.458215 3.477405 3.171552 0.003403 -0.002344 0.001778
B1 0.20308 0.05249 -0.00893
B2 0.25101 0.03621 -0.00782
B3 -0.25101 -0.03621 0.00782
B4 -0.20308 -0.05249 0.00893
B5 0.21638 0.06687 -0.02760
B6 0.17133 0.01170 -0.01362
B7 -0.17133 -0.01170 0.01362
B8 -0.21638 -0.06687 0.02760
O1 0.08236 0.06350 0.00323
O2 0.06662 0.07103 -0.01410
O3 -0.43938 -0.01295 -0.00662
O4 -0.46113 -0.02233 -0.01994
O5 0.11620 -0.10408 0.01132
O6 0.08273 -0.08220 -0.00415
O7 0.46113 0.02233 0.01994
O8 0.43938 0.01295 0.00662
O9 -0.14409 0.09492 -0.00461
O10 -0.10855 0.10294 -0.00992
O11 -0.06662 -0.07103 0.01410
O12 -0.08236 -0.06350 -0.00323
O13 0.06704 0.06394 -0.00919
O14 0.12857 0.07444 0.02190
O15 -0.45378 -0.03383 0.02522
O16 -0.39310 -0.00482 0.02863
O17 0.10855 -0.10294 0.00992
O18 0.14409 -0.09492 0.00461
O19 0.39310 0.00482 -0.02863
O20 0.45378 0.03383 -0.02522
O21 -0.08273 0.08220 0.00415
O22 -0.11620 0.10408 -0.01132
O23 -0.12857 -0.07444 -0.02190
O24 -0.06704 -0.06394 0.00919
Ga1 0.03295 0.00070 -0.01648
Ga2 0.01759 0.00861 0.00629
Ga3 -0.01759 -0.00861 -0.00629
Ga4 -0.03295 -0.00070 0.01648
Ga5 0.00000 0.00000 0.00000
Y1 0.00000 0.00000 0.00000
Y2 0.00000 0.00000 0.00000
Y3 0.00000 0.00000 0.00000

strain yy +1%
stress 1.7293 5.1504 0.8747 -0.1587 -0.1952 0.0032
ε∞ 3.485736 3.504801 3.168513 0.003506 -0.002522 0.001661
B1 0.19495 0.04376 0.02275
B2 0.17557 0.04078 0.02137
B3 -0.17557 -0.04078 -0.02137
B4 -0.19495 -0.04376 -0.02275
B5 0.16967 0.05723 0.01774
B6 0.17451 -0.00015 -0.00363
B7 -0.17451 0.00015 0.00363
B8 -0.16967 -0.05723 -0.01774
O1 -0.12253 -0.31718 -0.02363
O2 -0.11316 -0.30857 0.01603
O3 0.01653 -0.01110 -0.00116
O4 0.00648 -0.02547 0.00944
O5 -0.12881 0.28169 0.00184
O6 -0.11078 0.27818 0.05885
O7 -0.00648 0.02547 -0.00944
O8 -0.01653 0.01110 0.00116
O9 0.08917 -0.25626 0.06325
O10 0.11484 -0.24692 0.00477
O11 0.11316 0.30857 -0.01603
O12 0.12253 0.31718 0.02363
O13 -0.11200 -0.32979 0.00191
O14 -0.08805 -0.28698 -0.01363
O15 0.02819 0.01921 -0.00243
O16 0.06433 0.03387 -0.00176
O17 -0.11484 0.24692 -0.00477
O18 -0.08917 0.25626 -0.06325
O19 -0.06433 -0.03387 0.00176
O20 -0.02819 -0.01921 0.00243
O21 0.11078 -0.27818 -0.05885
O22 0.12881 -0.28169 -0.00184
O23 0.08805 0.28698 0.01363
O24 0.11200 0.32979 -0.00191
Ga1 -0.00294 -0.01249 -0.01352
Ga2 -0.01907 -0.00131 -0.03653
Ga3 0.01907 0.00131 0.03653
Ga4 0.00294 0.01249 0.01352
Ga5 0.00000 0.00000 0.00000
Y1 0.00000 0.00000 0.00000
Y2 0.00000 0.00000 0.00000
Y3 0.00000 0.00000 0.00000

strain yy -1%
stress -1.8389 -5.5158 -0.9526 0.1804 0.1993 -0.0092
ε∞ 3.470844 3.464595 3.171650 0.000201 -0.003281 0.000246
B1 -0.21516 -0.05558 -0.02302
B2 -0.19867 -0.04125 -0.02518
B3 0.19867 0.04125 0.02518
B4 0.21516 0.05558 0.02302
B5 -0.19333 -0.06492 -0.01716
B6 -0.18973 -0.00138 0.00402
B7 0.18973 0.00138 -0.00402
B8 0.19333 0.06492 0.01716
O1 0.13463 0.34025 0.02917
O2 0.12549 0.32951 -0.01348
O3 -0.01111 0.01488 0.00158
O4 0.00078 0.02962 -0.00729
O5 0.13994 -0.29927 -0.00390
O6 0.11920 -0.29683 -0.06360
O7 -0.00078 -0.02962 0.00729
O8 0.01111 -0.01488 -0.00158
O9 -0.10236 0.27592 -0.06499
O10 -0.12749 0.26673 -0.00364
O11 -0.12549 -0.32951 0.01348
O12 -0.13463 -0.34025 -0.02917
O13 0.12494 0.35477 0.00140
O14 0.09846 0.30466 0.01871
O15 -0.02137 -0.01734 0.00258
O16 -0.06182 -0.03575 0.00185
O17 0.12749 -0.26673 0.00364
O18 0.10236 -0.27592 0.06499
O19 0.06182 0.03575 -0.00185
O20 0.02137 0.01734 -0.00258
O21 -0.11920 0.29683 0.06360
O22 -0.13994 0.29927 0.00390
O23 -0.09846 -0.30466 -0.01871
O24 -0.12494 -0.35477 -0.00140
Ga1 0.00310 0.01252 0.01481
Ga2 0.01991 -0.00177 0.03663
Ga3 -0.01991 0.00177 -0.03663
Ga4 -0.00310 -0.01252 -0.01481
Ga5 0.00000 0.00000 0.00000
Y1 0.00000 0.00000 0.00000
Y2 0.00000 0.00000 0.00000
Y3 0.00000 0.00000 0.00000

strain zz +1%
stress 0.8555 0.8702 2.4380 -0.0071 -0.0116 -0.0022
ε∞ 3.471420 3.477838 3.178464 0.001996 -0.003104 0.000787
B1 0.00045 -0.00599 -0.00658
B2 -0.00031 -0.00464 -0.01200
B3 0.00031 0.00464 0.01200
B4 -0.00045 0.00599 0.00658
B5 -0.00032 0.00468 -0.01557
B6 0.00729 0.00608 -0.00728
B7 -0.00729 -0.00608 0.00728
B8 0.00032 -0.00468 0.01557
O1 0.03548 0.06316 -0.02235
O2 0.04377 0.05699 -0.01292
O3 -0.06334 0.00011 -0.02516
O4 -0.08225 -0.00157 -0.02322
O5 0.02736 -0.06015 -0.01949
O6 0.02927 -0.06921 -0.01916
O7 0.08225 0.00157 0.02322
O8 0.06334 -0.00011 0.02516
O9 -0.02566 0.02735 0.00198
O10 -0.03026 0.05696 0.02341
O11 -0.04377 -0.05699 0.01292
O12 -0.03548 -0.06316 0.02235
O13 0.03555 0.04535 -0.01714
O14 0.01245 0.04393 -0.00276
O15 -0.06100 0.00818 -0.01600
O16 -0.03079 0.00473 0.01482
O17 0.03026 -0.05696 -0.02341
O18 0.02566 -0.02735 -0.00198
O19 0.03079 -0.00473 -0.01482
O20 0.06100 -0.00818 0.01600
O21 -0.02927 0.06921 0.01916
O22 -0.02736 0.06015 0.01949
O23 -0.01245 -0.04393 0.00276
O24 -0.03555 -0.04535 0.01714
Ga1 -0.01872 -0.00958 0.01108
Ga2 -0.02107 -0.01460 -0.02777
Ga3 0.02107 0.01460 0.02777
Ga4 0.01872 0.00958 -0.01108
Ga5 0.00000 0.00000 0.00000
Y1 0.00000 0.00000 0.00000
Y2 0.00000 0.00000 0.00000
Y3 0.00000 0.00000 0.00000

strain zz -1%
stress -0.9449 -0.9570 -2.5519 0.0059 0.0131 0.0036
ε∞ 3.485014 3.491653 3.161831 0.001722 -0.002624 0.001124
B1 0.00309 0.00328 0.00996
B2 -0.00030 0.01193 0.01109
B3 0.00030 -0.01193 -0.01109
B4 -0.00309 -0.00328 -0.00996
B5 -0.00088 -0.00150 0.01913
B6 0.00027 -0.00638 0.00686
B7 -0.00027 0.00638 -0.00686
B8 0.00088 0.00150 -0.01913
O1 -0.03734 -0.06696 0.02438
O2 -0.04565 -0.06216 0.01533
O3 0.06611 0.00061 0.02599
O4 0.08650 0.00211 0.02595
O5 -0.03137 0.06520 0.02116
O6 -0.03554 0.07530 0.02197
O7 -0.08650 -0.00211 -0.02595
O8 -0.06611 -0.00061 -0.02599
O9 0.02633 -0.02645 -0.00254
O10 0.03193 -0.05760 -0.02521
O11 0.04565 0.06216 -0.01533
O12 0.03734 0.06696 -0.02438
O13 -0.03626 -0.04771 0.01878
O14 -0.01530 -0.04891 0.00330
O15 0.06522 -0.00827 0.01783
O16 0.03095 -0.00548 -0.01452
O17 -0.03193 0.05760 0.02521
O18 -0.02633 0.02645 0.00254
O19 -0.03095 0.00548 0.01452
O20 -0.06522 0.00827 -0.01783
O21 0.03554 -0.07530 -0.02197
O22 0.03137 -0.06520 -0.02116
O23 0.01530 0.04891 -0.00330
O24 0.03626 0.04771 -0.01878
Ga1 0.01872 0.00814 -0.01010
Ga2 0.02179 0.01165 0.02758
Ga3 -0.02179 -0.01165 -0.02758
Ga4 -0.01872 -0.00814 0.01010
Ga5 0.00000 0.00000 0.00000
Y1 0.00000 0.00000 0.00000
Y2 0.00000 0.00000 0.00000
Y3 0.00000 0.00000 0.00000

strain yz +2%
stress 0.3559 -0.4056 -0.1041 1.8335 0.0171 -0.3778
ε∞ 3.476232 3.486322 3.170148 0.003746 -0.002853 0.000978
B1 -0.08626 0.04568 -0.00136
B2 -0.14204 0.04934 -0.00060
B3 0.14204 -0.04934 0.00060
B4 0.08626 -0.04568 0.00136
B5 -0.07325 0.01526 -0.00085
B6 -0.04699 -0.02504 -0.00763
B7 0.04699 0.02504 0.00763
B8 0.07325 -0.01526 0.00085
O1 0.00984 -0.11259 0.06048
O2 0.04035 -0.02409 0.04805
O3 -0.02404 -0.02152 0.00970
O4 -0.05154 0.01026 -0.00762
O5 0.05975 0.01623 -0.07106
O6 0.02163 0.13713 -0.06173
O7 0.05154 -0.01026 0.00762
O8 0.02404 0.02152 -0.00970
O9 -0.04090 0.10143 -0.00469
O10 -0.03281 -0.01907 0.05185
O11 -0.04035 0.02409 -0.04805
O12 -0.00984 0.11259 -0.06048
O13 0.04578 -0.04341 0.02827
O14 0.00301 -0.06446 0.02265
O15 -0.02028 -0.02090 0.03185
O16 0.05659 -0.01028 0.02491
O17 0.03281 0.01907 -0.05185
O18 0.04090 -0.10143 0.00469
O19 -0.05659 0.01028 -0.02491
O20 0.02028 0.02090 -0.03185
O21 -0.02163 -0.13713 0.06173
O22 -0.05975 -0.01623 0.07106
O23 -0.00301 0.06446 -0.02265
O24 -0.04578 0.04341 -0.02827
Ga1 -0.01866 -0.01533 -0.01254
Ga2 -0.01710 -0.06933 -0.02198
Ga3 0.01710 0.06933 0.02198
Ga4 0.01866 0.01533 0.01254
Ga5 0.00000 0.00000 0.00000
Y1 0.00000 0.00000 0.00000
Y2 0.00000 0.00000 0.00000
Y3 0.00000 0.00000 0.00000

strain yz -2%
stress -0.4426 0.2728 -0.0775 -1.8176 0.0147 0.3810
ε∞ 3.479272 3.482807 3.169441 0.000173 -0.002790 0.000901
B1 0.09145 -0.04726 0.00398
B2 0.14109 -0.03876 -0.00088
B3 -0.14109 0.03876 0.00088
B4 -0.09145 0.04726 -0.00398
B5 0.07329 -0.01119 0.00120
B6 0.05561 0.02489 0.00607
B7 -0.05561 -0.02489 -0.00607
B8 -0.07329 0.01119 -0.00120
O1 -0.01031 0.09744 -0.05087
O2 -0.04163 0.00903 -0.03796
O3 0.03462 0.01899 -0.00788
O4 0.06400 -0.01255 0.01001
O5 -0.06062 0.00221 0.06569
O6 -0.02484 -0.11791 0.05940
O7 -0.06400 0.01255 -0.01001
O8 -0.03462 -0.01899 0.00788
O9 0.04083 -0.10724 0.00878
O10 0.03128 0.00629 -0.04801
O11 0.04163 -0.00903 0.03796
O12 0.01031 -0.09744 0.05087
O13 -0.04560 0.03058 -0.02033
O14 -0.00673 0.05149 -0.01771
O15 0.03080 0.01536 -0.02982
O16 -0.05593 0.00713 -0.02583
O17 -0.03128 -0.00629 0.04801
O18 -0.04083 0.10724 -0.00878
O19 0.05593 -0.00713 0.02583
O20 -0.03080 -0.01536 0.02982
O21 0.02484 0.11791 -0.05940
O22 0.06062 -0.00221 -0.06569
O23 0.00673 -0.05149 0.01771
O24 0.04560 -0.03058 0.02033
Ga1 0.01927 0.01629 0.01273
Ga2 0.02035 0.06588 0.02505
Ga3 -0.02035 -0.06588 -0.02505
Ga4 -0.01927 -0.01629 -0.01273
Ga5 0.00000 0.00000 0.00000
Y1 0.00000 0.00000 0.00000
Y2 0.00000 0.00000 0.00000
Y3 0.00000 0.00000 0.00000

strain xz +2%
stress 0.3095 -0.4363 -0.1136 -0.0077 1.7849 0.4120
ε∞ 3.477506 3.483683 3.169323 0.001825 -0.001606 -0.000532
B1 0.01629 0.07905 -0.00180
B2 -0.00251 0.04412 -0.00601
B3 0.00251 -0.04412 0.00601
B4 -0.01629 -0.07905 0.00180
B5 0.03635 0.08791 0.00114
B6 0.03371 0.15938 0.01073
B7 -0.03371 -0.15938 -0.01073
B8 -0.03635 -0.08791 -0.00114
O1 -0.00459 -0.02109 0.04737
O2 0.02566 0.00064 0.06419
O3 -0.00021 -0.06148 -0.04866
O4 0.03103 -0.09785 -0.07574
O5 -0.06235 0.02498 0.01904
O6 -0.02733 -0.01891 0.02465
O7 -0.03103 0.09785 0.07574
O8 0.00021 0.06148 0.04866
O9 0.04203 -0.01596 -0.00458
O10 0.06702 -0.00629 -0.01529
O11 -0.02566 -0.00064 -0.06419
O12 0.00459 0.02109 -0.04737
O13 0.01725 0.00374 0.03777
O14 -0.02855 -0.04069 -0.02908
O15 -0.05797 -0.05642 -0.05546
O16 -0.05165 0.02354 0.01695
O17 -0.06702 0.00629 0.01529
O18 -0.04203 0.01596 0.00458
O19 0.05165 -0.02354 -0.01695
O20 0.05797 0.05642 0.05546
O21 0.02733 0.01891 -0.02465
O22 0.06235 -0.02498 -0.01904
O23 0.02855 0.04069 0.02908
O24 -0.01725 -0.00374 -0.03777
Ga1 0.03424 -0.00270 -0.03598
Ga2 -0.01825 -0.01338 -0.03965
Ga3 0.01825 0.01338 0.03965
Ga4 -0.03424 0.00270 0.03598
Ga5 0.00000 0.00000 0.00000
Y1 0.00000 0.00000 0.00000
Y2 0.00000 0.00000 0.00000
Y3 0.00000 0.00000 0.00000

strain xz -2%
stress -0.4434 0.3531 -0.0646 -0.0102 -1.8134 -0.4105
ε∞ 3.478162 3.484891 3.169947 0.001692 -0.004310 0.002504
B1 -0.01441 -0.08293 0.00274
B2 -0.00024 -0.03688 0.00318
B3 0.00024 0.03688 -0.00318
B4 0.01441 0.08293 -0.00274
B5 -0.03876 -0.08629 0.00075
B6 -0.02670 -0.16124 -0.01060
B7 0.02670 0.16124 0.01060
B8 0.03876 0.08629 -0.00075
O1 -0.01142 0.01634 -0.05224
O2 -0.04242 -0.00796 -0.06812
O3 0.01304 0.06333 0.05130
O4 -0.01656 0.09876 0.08198
O5 0.05138 -0.01659 -0.01114
O6 0.01223 0.02791 -0.01332
O7 0.01656 -0.09876 -0.08198
O8 -0.01304 -0.06333 -0.05130
O9 -0.03863 0.01539 0.00049
O10 -0.05661 0.00012 0.00505
O11 0.04242 0.00796 0.06812
O12 0.01142 -0.01634 0.05224
O13 -0.03159 -0.00745 -0.04206
O14 0.02147 0.03504 0.02492
O15 0.07141 0.05528 0.05635
O16 0.06080 -0.02471 -0.01874
O17 0.05661 -0.00012 -0.00505
O18 0.03863 -0.01539 -0.00049
O19 -0.06080 0.02471 0.01874
O20 -0.07141 -0.05528 -0.05635
O21 -0.01223 -0.02791 0.01332
O22 -0.05138 0.01659 0.01114
O23 -0.02147 -0.03504 -0.02492
O24 0.03159 0.00745 0.04206
Ga1 -0.03167 0.00071 0.03488
Ga2 0.01995 0.01308 0.04116
Ga3 -0.01995 -0.01308 -0.04116
Ga4 0.03167 -0.00071 -0.03488
Ga5 0.00000 0.00000 0.00000
Y1 0.00000 0.00000 0.00000
Y2 0.00000 0.00000 0.00000
Y3 0.00000 0.00000 0.00000

strain xy +2%
stress -0.1231 -0.0825 -0.0393 -0.3856 0.4156 3.5958
ε∞ 3.479356 3.483885 3.170496 0.003092 -0.005854 0.013800
B1 -0.11248 0.40619 -0.00457
B2 -0.07797 0.35052 -0.04188
B3 0.07797 -0.35052 0.04188
B4 0.11248 -0.40619 0.00457
B5 -0.13543 0.37989 0.00389
B6 -0.02754 0.40292 0.04387
B7 0.02754 -0.40292 -0.04387
B8 0.13543 -0.37989 -0.00389
O1 -0.17764 -0.27354 -0.01032
O2 -0.17745 -0.24405 0.01553
O3 0.02658 0.09827 -0.01507
O4 0.03296 0.09266 -0.05567
O5 0.26813 -0.31946 0.02562
O6 0.22662 -0.25837 -0.01855
O7 -0.03296 -0.09266 0.05567
O8 -0.02658 -0.09827 0.01507
O9 -0.24121 0.25119 -0.00916
O10 -0.25173 0.29199 0.00404
O11 0.17745 0.24405 -0.01553
O12 0.17764 0.27354 0.01032
O13 -0.17614 -0.24691 0.01318
O14 -0.20965 -0.22401 -0.03269
O15 0.07602 0.09477 -0.00835
O16 0.01861 0.15982 0.08037
O17 0.25173 -0.29199 -0.00404
O18 0.24121 -0.25119 0.00916
O19 -0.01861 -0.15982 -0.08037
O20 -0.07602 -0.09477 0.00835
O21 -0.22662 0.25837 0.01855
O22 -0.26813 0.31946 -0.02562
O23 0.20965 0.22401 0.03269
O24 0.17614 0.24691 -0.01318
Ga1 -0.01182 -0.01613 -0.01888
Ga2 -0.03038 -0.05028 -0.02643
Ga3 0.03038 0.05028 0.02643
Ga4 0.01182 0.01613 0.01888
Ga5 0.00000 0.00000 0.00000
Y1 0.00000 0.00000 0.00000
Y2 0.00000 0.00000 0.00000
Y3 0.00000 0.00000 0.00000

strain xy -2%
stress -0.1389 -0.1062 -0.0278 0.3725 -0.4066 -3.5669
ε∞ 3.476541 3.486362 3.170146 0.000761 0.000355 -0.011739
B1 0.09054 -0.40049 0.00331
B2 0.05449 -0.33696 0.03606
B3 -0.05449 0.33696 -0.03606
B4 -0.09054 0.40049 -0.00331
B5 0.11073 -0.36762 -0.00486
B6 0.00873 -0.40258 -0.04319
B7 -0.00873 0.40258 0.04319
B8 -0.11073 0.36762 0.00486
O1 0.19650 0.28925 0.01647
O2 0.19554 0.25789 -0.01028
O3 -0.03232 -0.09970 0.01445
O4 -0.03660 -0.09323 0.05638
O5 -0.25003 0.30136 -0.02533
O6 -0.21498 0.24290 0.01398
O7 0.03660 0.09323 -0.05638
O8 0.03232 0.09970 -0.01445
O9 0.21988 -0.22975 0.00555
O10 0.23223 -0.27182 -0.00369
O11 -0.19554 -0.25789 0.01028
O12 -0.19650 -0.28925 -0.01647
O13 0.19497 0.26323 -0.00927
O14 0.22681 0.24118 0.03704
O15 -0.08289 -0.10095 0.00734
O16 -0.02591 -0.16292 -0.08083
O17 -0.23223 0.27182 0.00369
O18 -0.21988 0.22975 -0.00555
O19 0.02591 0.16292 0.08083
O20 0.08289 0.10095 -0.00734
O21 0.21498 -0.24290 -0.01398
O22 0.25003 -0.30136 0.02533
O23 -0.22681 -0.24118 -0.03704
O24 -0.19497 -0.26323 0.00927
Ga1 0.01328 0.01603 0.02139
Ga2 0.03094 0.04875 0.02723
Ga3 -0.03094 -0.04875 -0.02723
Ga4 -0.01328 -0.01603 -0.02139
Ga5 0.00000 0.00000 0.00000
Y1 0.00000 0.00000 0.00000
Y2 0.00000 0.00000 0.00000
Y3 0.00000 0.00000 0.00000
```

For the strain xx, ε∞ xx has the slope (3.498403 − 3.458215)/0.02 = 2.0094. The slope of the inverse is −ε∞⁻¹ (slope) ε∞⁻¹. Here and for the indices, ε∞ is the unstrained one of the permittivity's run, from a mesh of 4×3×2, whose xx, yy, zz, yz, xz and xy are 3.4793, 3.4849, 3.1704, 0.0023, -0.0028, 0.0011. With the light's pairs xx, yy, zz, yz, xz and xy as rows and the strains as columns, and averaged over the symmetry, p with the atoms held is:

```
-0.166  -0.062   0.056   0.006   0.001  -0.006
-0.060  -0.166   0.057  -0.007   0.002   0.005
 0.015   0.016  -0.083  -0.002   0.002  -0.001
 0.014  -0.015  -0.001  -0.008   0.000  -0.005
 0.005  -0.003   0.002   0.000  -0.006   0.014
 0.007  -0.006   0.001   0.000   0.006  -0.053
```

The strain's forces shift the atoms by the inverse of the force constants times those forces, and the Raman tensors turn the shifts into a further change of ε∞, 4π/V times their product. That adds:

```
 0.010   0.029  -0.003   0.000   0.003   0.004
 0.027   0.016  -0.002   0.003   0.000   0.003
 0.044   0.047  -0.016   0.002   0.002   0.005
 0.016  -0.016   0.001  -0.003   0.001   0.008
-0.005   0.009  -0.001   0.000  -0.002   0.017
-0.001   0.003   0.002  -0.001   0.001  -0.005
```

So the whole tensor is:

```
-0.156  -0.033   0.053   0.006   0.004  -0.001
-0.032  -0.149   0.055  -0.004   0.002   0.008
 0.059   0.062  -0.098   0.000   0.003   0.004
 0.030  -0.031   0.000  -0.011   0.001   0.003
 0.000   0.005   0.001   0.000  -0.008   0.031
 0.006  -0.003   0.003  -0.001   0.007  -0.057
```

The strain yy was repeated from a mesh of 6×4×3, which returned these values of ε∞ for its two senses:

```
3.487461 3.505544 3.169224 0.003908 -0.002464 0.001685
3.472440 3.465333 3.172340 0.000594 -0.003229 0.000270
```

Its largest entry is p₁₁ = -0.156. The tests of the frequencies move the ions' part by up to 0.0000, and the Raman tensors' error by up to 0.0001. That repeat moves its column by up to 0.0005. In quadrature, and rounded up, that is ±0.001. The cutoff and the size of the strains weren't tested.

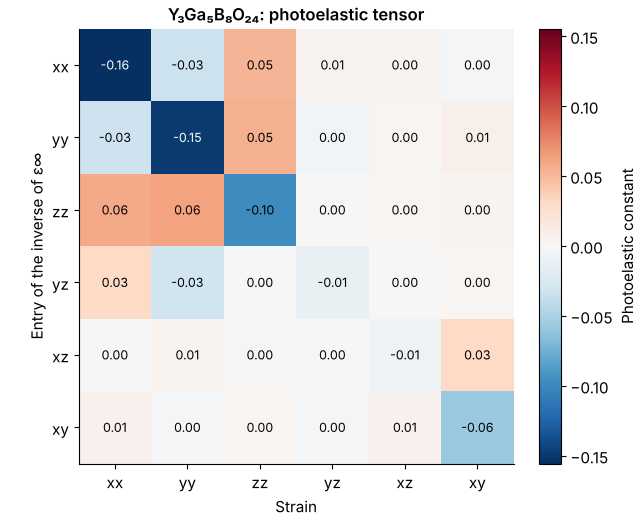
The photoelastic constants of polymorph F1 of Y3Ga5B8O24, with the atoms free: the change of each entry of the inverse of ε∞ for each strain.

The same stresses and forces give the elastic constants in GPa, with the atoms free:

```
369.4  148.5  116.3   21.8   23.0   -1.1
148.5  362.9  120.2  -21.1  -26.6   -4.7
116.3  120.2  232.6   -1.1   -1.2   -3.0
 21.8  -21.1   -1.1   74.5    0.7  -24.6
 23.0  -26.6   -1.2    0.7   75.1   20.0
 -1.1   -4.7   -3.0  -24.6   20.0  107.2
```

Their inverse gives the strains for a pressure of 1 GPa as -0.1237, -0.1257, -0.3034, -0.0094, -0.0071, -0.0161%. Through p, ε∞ then changes by -0.00088, -0.00074 and -0.00147 along x, y and z, and over 2n that is -0.00023, -0.00020 and -0.00041 in the index for each GPa.

Sound bends light in proportion to n⁶p²/ρv³. The density ρ is 4663 kg/m³, and the speed v of a compression along each axis, taken as √(C/ρ) with that axis's own constant, is 8901, 8822 and 7063 m/s. With the light's polarisation as rows and the sound's direction as columns, the figures in 10⁻¹⁵ s³/kg are:

```
0.31  0.01  0.07
0.01  0.29  0.08
0.03  0.04  0.19
```

That leaves out the coupling to shear waves along an axis of low symmetry.

The error bars are numerical, and rounded up. They leave out the functional's own error, which is usually the larger, and all effects of temperature.

These are this log's own runs. The modes and the unstrained crystal's tensors are from those of the earlier logs, whose wall times name their builds.

```
Our DFT code, r²SCAN+rVV10, the stress and forces of a strained cell: 40 atoms (P-1 at rest), 6×4×3 k-points, 500 eV, 5 s (median of 12 runs) on one NVIDIA H100 GPU
Our DFT code, r²SCAN, ε∞ of a strained cell: 40 atoms (P-1 at rest), 4×3×2 k-points, 500 eV, 44 s (median of 12 runs) on one NVIDIA H100 GPU; the unmoved cell's ε∞ took 4 s, but in a newer build
Our DFT code, r²SCAN, ε∞ of a strained cell, from a finer mesh: 40 atoms (P-1 at rest), 6×4×3 k-points, 500 eV, 99 s (median of 2 runs) on one NVIDIA H100 GPU
```
